# The orderings of K3AgSe2O6 on framework F3

The nominal charges in K3AgSe2O6 are K +1, Ag +1, Se +4 and O -2. This lists ways in which its elements can be arranged on one framework, each relaxed, atoms and cell together. These energies come from a learned interatomic potential, not from DFT, and are for static structures at zero pressure.

Framework F3 was taken from state S3. In its cell of 48 atoms, K and Ag share sites, which gives 1820 arrangements. With the shared sites taken as alike it has space group C2/c, and 8 symmetry operations map the cell on itself. Symmetry leaves 272 distinct ones, and all were relaxed.

The mean cell, in Å and degrees: a 7.193, b 7.343, c 16.398, α 102.3, β 90.0, γ 90.1
Its other atoms, in fractional coordinates:
Se 0.909 0.830 0.400
Se 0.092 0.827 0.900
Se 0.907 0.170 0.100
Se 0.093 0.174 0.599
Se 0.410 0.324 0.399
Se 0.592 0.329 0.899
Se 0.410 0.673 0.101
Se 0.588 0.670 0.599
O 0.135 0.769 0.796
O 0.556 0.492 0.096
O 0.438 0.492 0.595
O 0.136 0.233 0.704
O 0.860 0.230 0.203
O 0.950 0.649 0.914
O 0.560 0.503 0.405
O 0.864 0.772 0.296
O 0.949 0.348 0.586
O 0.445 0.509 0.905
O 0.052 0.655 0.413
O 0.049 0.347 0.087
O 0.635 0.270 0.794
O 0.059 0.994 0.096
O 0.946 0.993 0.593
O 0.633 0.732 0.704
O 0.366 0.733 0.205
O 0.448 0.155 0.912
O 0.059 0.008 0.405
O 0.368 0.265 0.294
O 0.444 0.844 0.585
O 0.940 0.003 0.906
O 0.553 0.150 0.413
O 0.555 0.846 0.088
The shared sites:
1 0.628 0.501 0.251
2 0.373 0.503 0.751
3 0.876 0.502 0.749
4 0.124 0.498 0.250
5 0.874 0.335 0.428
6 0.123 0.341 0.928
7 0.879 0.666 0.075
8 0.121 0.661 0.571
9 0.126 0.999 0.250
10 0.876 0.000 0.750
11 0.375 0.000 0.750
12 0.626 0.999 0.250
13 0.377 0.835 0.427
14 0.623 0.836 0.928
15 0.380 0.168 0.075
16 0.619 0.167 0.575

Each line gives the elements on the shared sites in that order, the space group before relaxing if it isn't P1, the number of arrangements that symmetry makes the same as this one, the relaxed volume in Å³/atom, and the energy in meV per atom above the lowest state of K3AgSe2O6 that the search found. These are the 100 lowest of the 272, in no order.

K K K Ag K K K Ag Ag Ag K K K K K K, ×8, 17.52, +23.4
K Ag Ag K K K K K K K K Ag Ag K K K, ×8, 17.51, +25.4
K Ag K K K K K K K Ag K K Ag Ag K K, ×8, 17.64, +24.5
K Ag K Ag K Ag K K K K K K K Ag K K, ×8, 17.97, +26.6
Ag K K Ag K K K Ag Ag K K K K K K K, ×8, 17.48, +16.2
K K K Ag K K K K Ag K K K Ag Ag K K, ×8, 17.66, +27.1
K Ag K Ag K K K K Ag K K K K Ag K K, ×8, 17.54, +21.0
K Ag K Ag K K K K K K Ag K K Ag K K, ×8, 17.49, +27.2
K Ag K K K K K Ag K Ag K K Ag K K K, ×8, 17.70, +23.7
K K Ag Ag K K K K Ag K K Ag K K K K, P2, ×4, 17.35, +16.0
K K K Ag K K K K Ag Ag K K K Ag K K, ×8, 17.46, +22.0
K K Ag Ag K K K K K K Ag Ag K K K K, C2/c, ×1, 17.31, +20.1
K Ag K Ag K K K Ag K K Ag K K K K K, ×8, 17.47, +24.0
K Ag K K K K K K K Ag K K Ag K Ag K, P2, ×4, 17.68, +22.8
K K K Ag K K K Ag Ag K K K Ag K K K, ×8, 17.62, +26.8
K Ag K Ag K K K Ag Ag K K K K K K K, ×8, 17.49, +19.7
K Ag Ag K K K K K K Ag K K K Ag K K, ×8, 17.55, +17.5
K Ag K K Ag K K K K Ag K K K Ag K K, ×8, 17.64, +25.7
K K Ag Ag K K K K Ag K K K K Ag K K, ×8, 17.51, +23.3
K K K Ag K K K K Ag K K Ag Ag K K K, ×8, 17.52, +20.6
K Ag K Ag K K K K Ag K K Ag K K K K, P2, ×4, 17.40, +10.7
K Ag Ag K K K K Ag K Ag K K K K K K, ×8, 17.50, +19.5
K K Ag Ag K K K Ag Ag K K K K K K K, ×8, 17.40, +26.6
Ag Ag Ag K K K K Ag K K K K K K K K, ×8, 17.53, +22.1
K K Ag K K K K Ag Ag Ag K K K K K K, ×8, 17.53, +24.7
K Ag K Ag K K K K K K K Ag Ag K K K, ×8, 17.52, +23.9
K Ag Ag K K Ag K K K K K K K Ag K K, ×8, 17.80, +26.2
K Ag Ag K K K K K Ag K K K K Ag K K, ×8, 17.53, +20.3
K Ag Ag Ag K K K Ag K K K K K K K K, ×8, 17.48, +26.2
K Ag Ag K K K K K K K Ag K K Ag K K, ×8, 17.52, +22.3
Ag Ag K Ag K K K K K K K Ag K K K K, P2, ×4, 17.41, +12.8
K Ag Ag Ag K K K K K K K K K Ag K K, ×8, 17.52, +25.4
K Ag Ag K K K K Ag Ag K K K K K K K, ×8, 17.50, +20.8
K Ag K Ag K K K K K Ag K Ag K K K K, C2, ×2, 17.35, +10.8
K Ag K Ag Ag K K K K K K Ag K K K K, ×8, 17.52, +23.4
K Ag K Ag K K K K K Ag K K K Ag K K, ×8, 17.52, +21.7
K Ag Ag Ag K K K K K K K Ag K K K K, P2, ×4, 17.35, +17.0
K Ag K K K K K Ag Ag Ag K K K K K K, ×8, 17.53, +17.0
Ag Ag K Ag K K K K K K K K K Ag K K, ×8, 17.56, +23.0
K Ag K K K K K K Ag K K K Ag Ag K K, ×8, 17.64, +26.2
K Ag K K K K K K Ag Ag K K K Ag K K, ×8, 17.53, +17.0
K K K K K K K K Ag Ag K K Ag Ag K K, Pc, ×4, 17.61, +25.8
K K K Ag K Ag K K Ag K K K K Ag K K, ×8, 17.82, +23.2
K Ag K K K K K K Ag K K K Ag K Ag K, P2, ×4, 17.62, +26.3
K Ag Ag K K K K K Ag K K Ag K K K K, P2/c, ×2, 17.34, +13.3
K Ag K Ag K K K Ag K Ag K K K K K K, ×8, 17.54, +21.4
K Ag K K K K K Ag Ag K K K Ag K K K, P-1, ×4, 17.63, +24.0
Ag Ag K K K K K K Ag K K K K Ag K K, ×8, 17.55, +16.1
K K K Ag K K K K Ag K Ag K K Ag K K, ×8, 17.51, +24.7
K Ag K K K Ag K K K Ag K K K Ag K K, ×4, 17.86, +24.2
Ag Ag K Ag K K K Ag K K K K K K K K, ×8, 17.54, +21.0
K K Ag Ag K K K K Ag Ag K K K K K K, P2/c, ×2, 17.34, +15.6
K K K Ag K K K K Ag K K Ag K Ag K K, ×8, 17.59, +19.6
K Ag Ag Ag K K K K K K Ag K K K K K, P2, ×4, 17.35, +15.7
K Ag K Ag Ag K K K Ag K K K K K K K, ×8, 17.51, +22.4
Ag Ag K K Ag K K K K K K K Ag K K K, ×8, 17.89, +25.3
K K Ag Ag K K K K Ag K K K Ag K K K, ×8, 17.48, +24.4
K Ag Ag Ag K K K K Ag K K K K K K K, P2, ×4, 17.33, +13.4
K Ag Ag K K K K K K Ag K K Ag K K K, ×8, 17.50, +16.1
K Ag K K Ag K K K K Ag K K Ag K K K, ×4, 17.82, +17.5
Ag Ag K Ag K K K K K K Ag K K K K K, P2, ×4, 17.36, +15.0
Ag Ag K Ag K K K K Ag K K K K K K K, P2, ×4, 17.45, +6.9
K Ag K K K K K K K Ag K K K Ag Ag K, ×8, 17.71, +24.2
K Ag Ag K Ag K K K K K K K Ag K K K, ×8, 17.80, +23.5
K Ag K Ag K K K K K Ag Ag K K K K K, P2, ×4, 17.37, +11.0
K Ag K Ag K K K K Ag Ag K K K K K K, P2, ×4, 17.37, +8.3
K Ag Ag K K K K Ag K K K Ag K K K K, ×8, 17.47, +26.2
K K K Ag K K K K Ag Ag K K Ag K K K, ×8, 17.52, +20.7
K Ag K Ag K K K K Ag K K K Ag K K K, ×8, 17.48, +19.3
K Ag K Ag K K K K K K Ag K Ag K K K, ×8, 17.47, +23.3
K Ag Ag K K K K K K K K Ag K Ag K K, ×8, 17.52, +25.4
K Ag Ag Ag Ag K K K K K K K K K K K, ×8, 17.52, +25.3
K Ag K Ag K K K K Ag K Ag K K K K K, P2/c, ×2, 17.34, +12.8
K Ag K K K K K Ag Ag K K K K Ag K K, ×8, 17.64, +27.1
K Ag K K K K K K Ag Ag K K Ag K K K, ×8, 17.52, +13.9
K K Ag K K K K K Ag K K Ag K Ag K K, ×8, 17.52, +23.0
K Ag K K K K K K Ag K K K K Ag Ag K, ×8, 17.72, +25.8
K K K K K K K K Ag Ag K K K Ag Ag K, P-1, ×4, 17.67, +25.6
Ag Ag K Ag K K K K K K K K Ag K K K, ×8, 17.55, +22.2
Ag K K K K K K Ag Ag K K K K Ag K K, P21, ×4, 17.66, +22.2
K K Ag K Ag K K K K K Ag K Ag K K K, ×4, 17.85, +26.2
K Ag K Ag K K K K K Ag K K Ag K K K, ×8, 17.49, +17.6
K Ag K K K K K Ag Ag K K K K K Ag K, Pc, ×4, 17.56, +25.9
K K Ag Ag K K K K K K K Ag K Ag K K, ×8, 17.55, +26.2
Ag Ag K K K K K K Ag Ag K K K K K K, C2/c, ×1, 17.38, +2.0
K Ag Ag Ag K K K K K K K K Ag K K K, ×8, 17.49, +23.6
Ag Ag Ag K K K K K Ag K K K K K K K, P2, ×4, 17.38, +8.1
K K Ag Ag K K K K Ag K Ag K K K K K, P2, ×4, 17.33, +17.0
K Ag K Ag Ag K K K K K K K Ag K K K, ×8, 17.78, +26.4
K Ag Ag K K K K K K Ag Ag K K K K K, C2, ×2, 17.49, +6.1
K Ag K K K K K K Ag K K Ag K Ag K K, ×8, 17.52, +21.3
K Ag Ag K K K K K Ag Ag K K K K K K, P2, ×4, 17.45, +7.2
K Ag K Ag K K K Ag K K K Ag K K K K, ×8, 17.55, +23.9
K Ag Ag K K K K K Ag K K K Ag K K K, ×8, 17.49, +19.7
K Ag K K Ag K K K Ag K K K Ag K K K, ×8, 17.80, +22.0
Ag Ag Ag Ag K K K K K K K K K K K K, P2/c, ×2, 17.37, +15.0
K Ag Ag K K K K K K K Ag K Ag K K K, ×8, 17.57, +20.0
K Ag K Ag K K K K K K K Ag K Ag K K, ×8, 17.55, +25.4
K Ag K Ag Ag K K K K Ag K K K K K K, ×8, 17.51, +19.8
K Ag Ag Ag K K K K K Ag K K K K K K, P2, ×4, 17.37, +11.3

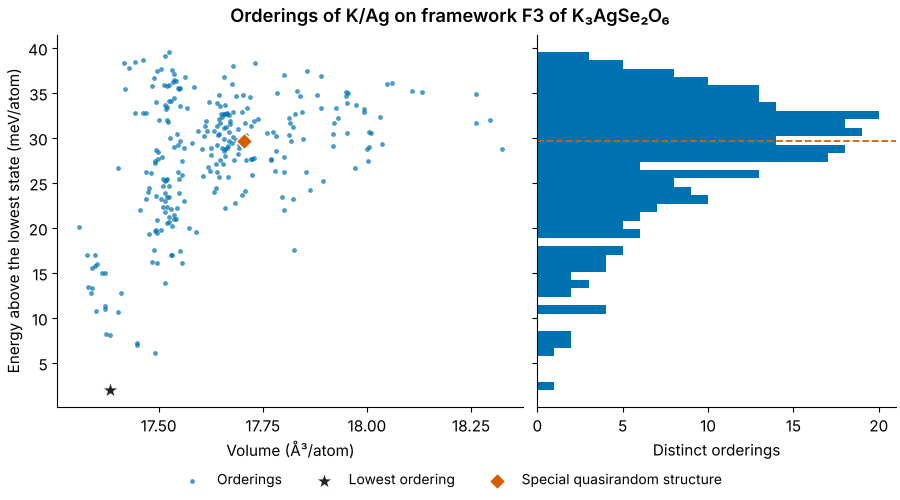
The 272 distinct orderings of K/Ag in the 48-atom cell of framework F3 lie from +2.0 to +39.6 meV/atom once relaxed. The special quasirandom structure lies at +29.7. The mean over all arrangements is +28.5.
